# Local structure and the atoms' vibrations: LiScAlPbBr9, polymorph F1

The nominal charges in LiScAlPbBr9 are Li +1, Sc +3, Al +3, Pb +2 and Br -1.

The phonons here are calculated in the learned interatomic potential that was used for the structure search.

Total scattering and X-ray absorption fine structure see distances between atoms, blurred by vibration. Neighbours tend to move together, so the blur is less than their separate motions would give. For two atoms joined by the unit vector d, the mean square relative displacement is σ² = d·U₁·d + d·U₂·d − 2⟨(d·u₁)(d·u₂)⟩, where U is an atom's own mean square displacement and the last term is summed over all the phonons with their phases.

Polymorph F1's values are those of ordering F1-1 (P1, 52 atoms) alone. It stands for 100% of the weight at 300 K, which is its own and that of any other orderings that weren't calculated and are assigned to it. It is periodic, so disorder among the sites isn't included.

## Polymorph F1

The phonons are the learned potential's, from a supercell of 1404 atoms and a mesh of 12×10×4 wave vectors. Distances are those of its static structure, with no thermal expansion.

### Near contacts

Each row is a set of contacts that symmetry makes equal, in the first shell of its two elements. Two elements are listed if their shortest distance is within 1.25 times the larger of their nearest-neighbour distances. A shell ends at the widest gap in their distances that begins within 1.35 times the shortest. σ² is in Å². The last column is the share of the two atoms' separate motion at 300 K that their moving together removes.

| Pair | Length (Å) | In the primitive cell | σ² at 20 K | σ² at 100 K | σ² at 200 K | σ² at 300 K | σ² at 450 K | σ² at 600 K | Correlation |
| --- | --- | --- | --- | --- | --- | --- | --- | --- | --- |
| Li–Br | 2.601 | 1 | 0.0118 | 0.0134 | 0.0191 | 0.0262 | 0.0376 | 0.0493 | 83% |
| Li–Br | 2.603 | 1 | 0.0098 | 0.0114 | 0.0157 | 0.0211 | 0.0300 | 0.0393 | 65% |
| Li–Br | 2.605 | 1 | 0.0106 | 0.0120 | 0.0167 | 0.0226 | 0.0323 | 0.0422 | 72% |
| Li–Br | 2.634 | 1 | 0.0101 | 0.0121 | 0.0171 | 0.0233 | 0.0332 | 0.0435 | 61% |
| Li–Br | 2.637 | 1 | 0.0125 | 0.0145 | 0.0212 | 0.0294 | 0.0423 | 0.0557 | 67% |
| Li–Br | 2.700 | 1 | 0.0124 | 0.0184 | 0.0293 | 0.0415 | 0.0605 | 0.0799 | 50% |
| Li–Br | 2.749 | 1 | 0.0142 | 0.0178 | 0.0275 | 0.0388 | 0.0564 | 0.0744 | 44% |
| Li–Br | 2.751 | 1 | 0.0142 | 0.0179 | 0.0278 | 0.0391 | 0.0570 | 0.0752 | 43% |
| Li–Br | 2.758 | 1 | 0.0167 | 0.0222 | 0.0359 | 0.0514 | 0.0753 | 0.0996 | 43% |
| Li–Br | 2.845 | 1 | 0.0182 | 0.0270 | 0.0454 | 0.0656 | 0.0967 | 0.1281 | 28% |
| Li–Br | 2.998 | 1 | 0.0239 | 0.0605 | 0.1130 | 0.1669 | 0.2487 | 0.3308 | −10% |
| Al–Br | 2.285 | 1 | 0.0021 | 0.0022 | 0.0025 | 0.0031 | 0.0042 | 0.0053 | 95% |
| Al–Br | 2.291 | 1 | 0.0022 | 0.0022 | 0.0026 | 0.0031 | 0.0042 | 0.0053 | 95% |
| Al–Br | 2.298 | 1 | 0.0022 | 0.0022 | 0.0026 | 0.0032 | 0.0043 | 0.0055 | 95% |
| Al–Br | 2.300 | 1 | 0.0022 | 0.0023 | 0.0027 | 0.0033 | 0.0044 | 0.0056 | 94% |
| Al–Br | 2.305 | 1 | 0.0022 | 0.0023 | 0.0027 | 0.0033 | 0.0045 | 0.0058 | 94% |
| Al–Br | 2.305 | 1 | 0.0022 | 0.0023 | 0.0028 | 0.0035 | 0.0047 | 0.0060 | 94% |
| Al–Br | 2.314 | 1 | 0.0022 | 0.0023 | 0.0028 | 0.0034 | 0.0046 | 0.0059 | 94% |
| Al–Br | 2.328 | 1 | 0.0023 | 0.0024 | 0.0029 | 0.0036 | 0.0049 | 0.0063 | 92% |
| Sc–Br | 2.563 | 1 | 0.0024 | 0.0027 | 0.0037 | 0.0050 | 0.0072 | 0.0094 | 88% |
| Sc–Br | 2.570 | 1 | 0.0024 | 0.0028 | 0.0038 | 0.0052 | 0.0075 | 0.0098 | 87% |
| Sc–Br | 2.576 | 1 | 0.0025 | 0.0028 | 0.0039 | 0.0054 | 0.0077 | 0.0100 | 87% |
| Sc–Br | 2.584 | 1 | 0.0025 | 0.0028 | 0.0040 | 0.0054 | 0.0078 | 0.0102 | 87% |
| Sc–Br | 2.651 | 1 | 0.0027 | 0.0032 | 0.0048 | 0.0066 | 0.0095 | 0.0125 | 83% |
| Sc–Br | 2.654 | 1 | 0.0028 | 0.0033 | 0.0048 | 0.0067 | 0.0096 | 0.0127 | 83% |
| Sc–Br | 2.656 | 1 | 0.0028 | 0.0033 | 0.0048 | 0.0067 | 0.0097 | 0.0127 | 83% |
| Sc–Br | 2.662 | 1 | 0.0028 | 0.0033 | 0.0050 | 0.0069 | 0.0100 | 0.0131 | 83% |
| Sc–Br | 2.690 | 1 | 0.0029 | 0.0035 | 0.0052 | 0.0072 | 0.0105 | 0.0138 | 83% |
| Sc–Br | 2.692 | 1 | 0.0029 | 0.0035 | 0.0052 | 0.0073 | 0.0105 | 0.0139 | 82% |
| Sc–Br | 2.712 | 1 | 0.0029 | 0.0036 | 0.0055 | 0.0077 | 0.0112 | 0.0148 | 81% |
| Sc–Br | 2.716 | 1 | 0.0030 | 0.0037 | 0.0056 | 0.0079 | 0.0114 | 0.0150 | 81% |
| Pb–Br | 2.893 | 1 | 0.0025 | 0.0040 | 0.0071 | 0.0103 | 0.0153 | 0.0203 | 78% |
| Pb–Br | 2.938 | 1 | 0.0027 | 0.0045 | 0.0080 | 0.0117 | 0.0174 | 0.0230 | 76% |
| Pb–Br | 2.943 | 1 | 0.0027 | 0.0044 | 0.0078 | 0.0114 | 0.0169 | 0.0224 | 79% |
| Pb–Br | 2.948 | 1 | 0.0027 | 0.0044 | 0.0078 | 0.0114 | 0.0168 | 0.0224 | 78% |
| Pb–Br | 2.952 | 1 | 0.0026 | 0.0043 | 0.0076 | 0.0111 | 0.0164 | 0.0218 | 76% |
| Pb–Br | 2.995 | 1 | 0.0030 | 0.0052 | 0.0094 | 0.0139 | 0.0206 | 0.0274 | 74% |
| Pb–Br | 3.005 | 1 | 0.0030 | 0.0051 | 0.0092 | 0.0136 | 0.0202 | 0.0268 | 75% |
| Pb–Br | 3.005 | 1 | 0.0028 | 0.0047 | 0.0084 | 0.0124 | 0.0184 | 0.0244 | 72% |
| Pb–Br | 3.068 | 1 | 0.0031 | 0.0056 | 0.0102 | 0.0150 | 0.0222 | 0.0296 | 71% |
| Pb–Br | 3.113 | 1 | 0.0033 | 0.0063 | 0.0116 | 0.0172 | 0.0255 | 0.0340 | 69% |
| Pb–Br | 3.291 | 1 | 0.0041 | 0.0091 | 0.0172 | 0.0255 | 0.0380 | 0.0506 | 53% |
| Pb–Br | 3.367 | 1 | 0.0045 | 0.0114 | 0.0219 | 0.0325 | 0.0485 | 0.0646 | 48% |
| Pb–Br | 3.401 | 1 | 0.0043 | 0.0104 | 0.0198 | 0.0295 | 0.0440 | 0.0586 | 51% |
| Pb–Br | 3.534 | 1 | 0.0053 | 0.0142 | 0.0274 | 0.0408 | 0.0610 | 0.0812 | 29% |

Where a shell is narrow, a measurement sees its thermal σ² and the static variance of its lengths added together. By kind, and split at any gap of over 0.2 Å, these are:

| Pair | Contacts in the primitive cell | Mean length (Å) | Static variance (Å²) | Thermal σ² at 20 K (Å²) | At 300 K | Range of lengths (Å) | Range of σ² at 300 K |
| --- | --- | --- | --- | --- | --- | --- | --- |
| Li–Br | 11 | 2.716 | 0.0138 | 0.0141 | 0.0478 | 2.601 to 2.998 | 0.0211 to 0.1669 |
| Al–Br | 8 | 2.303 | 0.0002 | 0.0022 | 0.0033 | 2.285 to 2.328 | 0.0031 to 0.0036 |
| Sc–Br | 12 | 2.644 | 0.0029 | 0.0027 | 0.0065 | 2.563 to 2.716 | 0.0050 to 0.0079 |
| Pb–Br | 14 | 3.104 | 0.0397 | 0.0033 | 0.0183 | 2.893 to 3.534 | 0.0103 to 0.0408 |

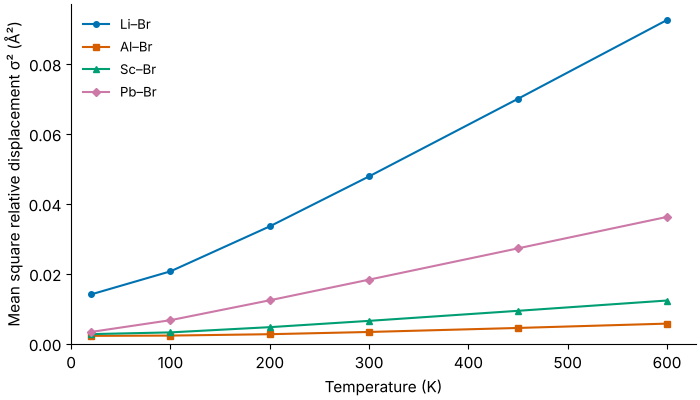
The mean σ² of each kind of near contact in F1. A stiff bond has a small value that rises slowly.

### Pair distribution

Every pair within 13.5 Å adds a Gaussian of variance σ² at its distance. With ρᵢⱼ(r) the pairs of two elements per Å and per atom, each counted from both of its atoms, ρ the atoms per Å³ and w an element's weight, G(r) = Σ wᵢ·wⱼ·ρᵢⱼ(r)/(⟨w⟩²·r) − 4πr·ρ. Here ρ = 1/30.587. For X-rays w is taken as the atomic number, and for neutrons it is the natural element's scattering length in pymatgen's table. That length is negative for Li, whose pairs with the other elements give negative peaks. At 300 K, in 1/Å²:

| r (Å) | X-rays | neutrons |
| --- | --- | --- |
| 1.20 | −0.49 | −0.49 |
| 1.30 | −0.53 | −0.53 |
| 1.40 | −0.58 | −0.58 |
| 1.50 | −0.62 | −0.62 |
| 1.60 | −0.66 | −0.66 |
| 1.70 | −0.70 | −0.70 |
| 1.80 | −0.74 | −0.74 |
| 1.90 | −0.78 | −0.78 |
| 2.00 | −0.82 | −0.82 |
| 2.10 | −0.86 | −0.86 |
| 2.20 | −0.73 | −0.69 |
| 2.30 | −0.20 | 0.03 |
| 2.40 | −0.75 | −0.72 |
| 2.50 | −0.62 | −0.08 |
| 2.60 | −0.12 | 1.40 |
| 2.70 | −0.15 | 1.06 |
| 2.80 | −0.06 | −0.05 |
| 2.90 | 0.71 | −0.11 |
| 3.00 | 0.87 | −0.05 |
| 3.10 | 0.13 | −0.48 |
| 3.20 | −0.50 | −0.86 |
| 3.30 | −0.70 | −0.97 |
| 3.40 | −0.61 | −0.84 |
| 3.50 | −0.10 | −0.29 |
| 3.60 | 0.99 | 0.84 |
| 3.70 | 2.14 | 2.01 |
| 3.80 | 2.49 | 2.43 |
| 3.90 | 2.02 | 2.17 |
| 4.00 | 1.29 | 1.59 |
| 4.10 | 0.56 | 0.76 |
| 4.20 | −0.09 | −0.09 |
| 4.30 | −0.58 | −0.68 |
| 4.40 | −0.90 | −0.98 |
| 4.50 | −1.07 | −1.06 |
| 4.60 | −1.10 | −0.95 |
| 4.70 | −0.98 | −0.73 |
| 4.80 | −0.79 | −0.55 |
| 4.90 | −0.60 | −0.47 |
| 5.00 | −0.44 | −0.41 |
| 5.10 | −0.30 | −0.28 |
| 5.20 | −0.10 | −0.04 |
| 5.30 | −0.09 | 0.01 |
| 5.40 | −0.37 | −0.29 |
| 5.50 | −0.60 | −0.60 |
| 5.60 | −0.68 | −0.78 |
| 5.70 | −0.66 | −0.84 |
| 5.80 | −0.58 | −0.78 |
| 5.90 | −0.47 | −0.58 |
| 6.00 | −0.31 | −0.30 |
| 6.10 | −0.05 | 0.01 |
| 6.20 | 0.24 | 0.29 |
| 6.30 | 0.48 | 0.56 |
| 6.40 | 0.66 | 0.81 |
| 6.50 | 0.82 | 0.98 |
| 6.60 | 0.93 | 1.04 |
| 6.70 | 0.88 | 0.94 |
| 6.80 | 0.65 | 0.68 |
| 6.90 | 0.35 | 0.35 |
| 7.00 | 0.17 | 0.16 |
| 7.10 | 0.24 | 0.21 |
| 7.20 | 0.50 | 0.46 |
| 7.30 | 0.76 | 0.75 |
| 7.40 | 0.85 | 0.88 |
| 7.50 | 0.68 | 0.77 |
| 7.60 | 0.31 | 0.48 |
| 7.70 | −0.12 | 0.11 |
| 7.80 | −0.47 | −0.22 |
| 7.90 | −0.68 | −0.44 |
| 8.00 | −0.71 | −0.52 |

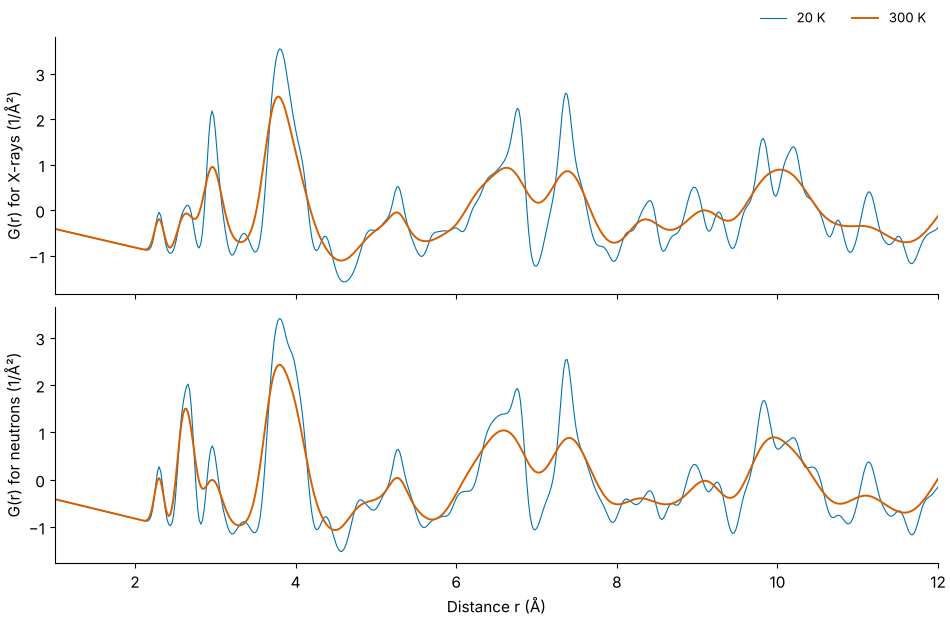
The reduced pair distribution function of F1 at 20 and 300 K, weighted for X-rays and for neutrons. The peaks' widths come from harmonic vibration alone, with no instrument's blur.

### Kinetic energies and isotopes

An atom's kinetic energy K is half of its share of every mode's energy, and its mean force constant is its mass times its mean square angular frequency. K exceeds the classical 3kT/2 by an amount that, when hot, goes as the force constant over the mass, so among one element's sites the stiffest draws the heavy isotopes most. Modes too soft to count elsewhere are given their classical energy here. For a nominal isotope one unit heavier than the element's mean mass m, whether or not it has one, ln β = (K/kT − 3/2)/(m + 1), to first order in the mass. For the first site below at 300 K that is (42.949/25.852 − 1.5)/(6.94 + 1) = 20.32×10⁻³. Between two phases at equilibrium the difference of their 1000 ln β is the vibrational part of the fractionation, per thousand. In the heaviest elements the nucleus's size matters more.

| Element | Atoms | Nearest neighbour (Å) | K at 20 K (meV) | K at 300 K | K at 600 K | Force constant (N/m) | 1000 ln β at 300 K | At 600 K |
| --- | --- | --- | --- | --- | --- | --- | --- | --- |
| Li | 1 | 2.601 | 21.552 | 42.949 | 79.684 | 24 | 20.32 | 5.18 |
| Li | 1 | 2.603 | 20.550 | 42.685 | 79.549 | 22 | 19.04 | 4.86 |
| Al | 1 | 2.285 | 32.517 | 48.498 | 82.640 | 221 | 13.44 | 3.51 |
| Al | 1 | 2.291 | 32.627 | 48.551 | 82.668 | 222 | 13.51 | 3.53 |
| Sc | 1 | 2.576 | 20.687 | 42.858 | 79.638 | 149 | 3.43 | 0.88 |
| Sc | 1 | 2.563 | 20.770 | 42.895 | 79.657 | 151 | 3.47 | 0.88 |
| Br | 1 | 2.305 | 9.784 | 40.038 | 78.200 | 82 | 0.60 | 0.15 |
| Br | 1 | 2.584 | 9.352 | 39.729 | 78.036 | 61 | 0.45 | 0.11 |
| Br | 1 | 2.563 | 9.389 | 39.755 | 78.049 | 63 | 0.47 | 0.12 |
| Br | 1 | 2.634 | 10.241 | 39.816 | 78.079 | 66 | 0.50 | 0.12 |
| Br | 1 | 2.690 | 10.578 | 39.895 | 78.119 | 71 | 0.53 | 0.13 |
| Br | 1 | 2.298 | 9.504 | 40.037 | 78.201 | 82 | 0.60 | 0.15 |
| Br | 1 | 2.328 | 9.641 | 39.965 | 78.162 | 77 | 0.57 | 0.14 |
| Br | 1 | 2.654 | 10.067 | 39.793 | 78.067 | 65 | 0.49 | 0.12 |
| Br | 1 | 2.285 | 9.250 | 39.994 | 78.180 | 80 | 0.58 | 0.15 |
| Br | 1 | 2.576 | 9.800 | 39.808 | 78.076 | 66 | 0.49 | 0.12 |
| Br | 1 | 2.570 | 9.844 | 39.818 | 78.081 | 67 | 0.50 | 0.13 |
| Br | 1 | 2.314 | 9.239 | 39.946 | 78.153 | 76 | 0.56 | 0.14 |
| Br | 1 | 2.651 | 9.996 | 39.776 | 78.059 | 64 | 0.48 | 0.12 |
| Br | 1 | 2.305 | 9.305 | 39.951 | 78.156 | 77 | 0.56 | 0.14 |
| Br | 1 | 2.291 | 9.321 | 40.026 | 78.196 | 82 | 0.60 | 0.15 |
| Br | 1 | 2.692 | 10.580 | 39.893 | 78.118 | 71 | 0.53 | 0.13 |
| Br | 1 | 2.603 | 10.097 | 39.794 | 78.068 | 65 | 0.49 | 0.12 |
| Br | 1 | 2.300 | 9.786 | 40.042 | 78.203 | 83 | 0.60 | 0.15 |
| Pb | 1 | 2.938 | 6.050 | 39.168 | 77.752 | 65 | 0.07 | 0.02 |
| Pb | 1 | 2.893 | 6.088 | 39.180 | 77.758 | 67 | 0.07 | 0.02 |

## Limits

As a test, six supercells were drawn from the harmonic phonons' own distribution of displacements, with zero-point motion. This is the rms force that the harmonic constants miss in them, as a share of the whole, at the first of 100, 300 and 600 K where it passes 40%. The test's supercell is smaller than the phonons', and has harmonic constants of its own. A large share need not shift an element's mean frequency much.

| T (K) | All atoms of F1 | Li | Al | Sc | Br | Pb |
| --- | --- | --- | --- | --- | --- | --- |
| 300 | 67% | 96% | 28% | 24% | 65% | 31% |

The motion is harmonic, so the peaks are symmetric. These values have no error bar of their own. With the force constants interpolated between the supercell's own wave vectors, F1 has imaginary modes down to 0.07i THz, which are left out of any sum that meets them. At q = (0, 0, −1/6) in the primitive cell's reciprocal axes, interpolation gives 0.07i THz, and a supercell that holds that wave vector gives 0.12 THz. So that mode is an artefact of the interpolation. In F1 67% of the rms force at 300 K isn't harmonic, so its values at that temperature and above are rough. No separate long-range electric term is added to the phonons, so the splitting of longitudinal from transverse optical modes is missing at Γ and rough near it.
